# The search for the structures of Mn5Co3F26

The nominal charges in Mn5Co3F26 are Mn +4, Co +2 and F -1. A search relaxed 30279 starts, in cells of up to 34 atoms, and found 3160 distinct states, numbered from the lowest. These energies come from a learned interatomic potential, not from DFT, and are for static structures at zero pressure. They are in meV per atom above the lowest state. A structure is given by its space group, its conventional cell in Å and degrees, and one atom of each site, with its Wyckoff position and fractional coordinates. Wave vectors and meshes refer to the primitive cell that was calculated, which isn't always the one printed. An atom's neighbours are those within 1.2 times the distance of its nearest, with each distance scaled by the two atoms' covalent radii, and any within the sum of those radii.

## The course of the search

Of the states, 32 lie within 5 meV/atom of the lowest, 55 within 10, 322 within 25, 1449 within 50 and 2539 within 100. After the first search, 3 more lineages each began from starts of their own, and then all were merged. Before the merger the first search ended at +1.8 meV/atom, and the others at +21.5, +20.8 and +20.8. No start reached the lowest state directly: it came from changing or reordering another, so a lower state may well exist. Within 50 meV/atom of it, starts reached 1447 states, 624 of them only once and 197 twice. By the Chao1 estimate about 982 more in that range were missed.

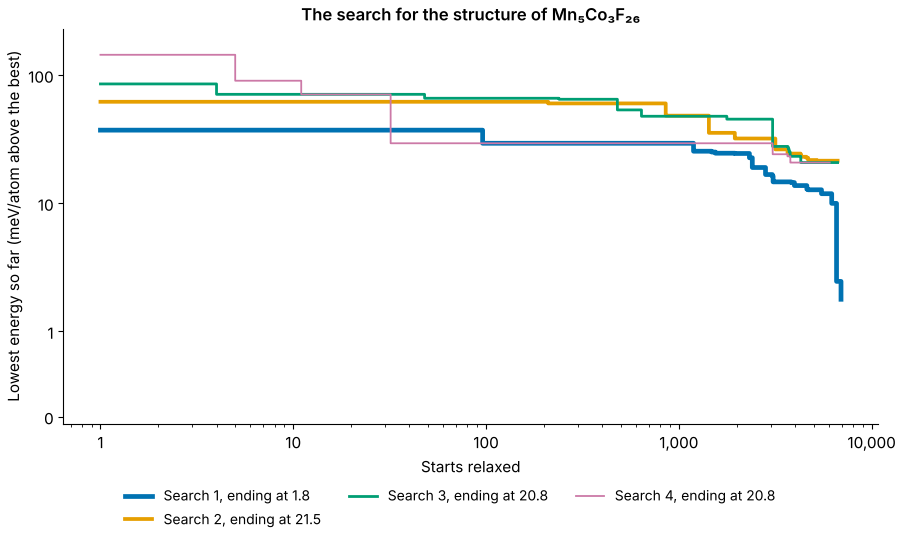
The lowest energy against the number of starts in 4 independent searches, which ended at 1.8, 21.5, 20.8 and 20.8 meV/atom above the lowest state. The first search's last step came from reordering its atoms. They were then merged, and 3,960 more starts, not shown, lowered it by 1.8 meV/atom. The energy axis is linear up to 1 meV/atom and logarithmic above.

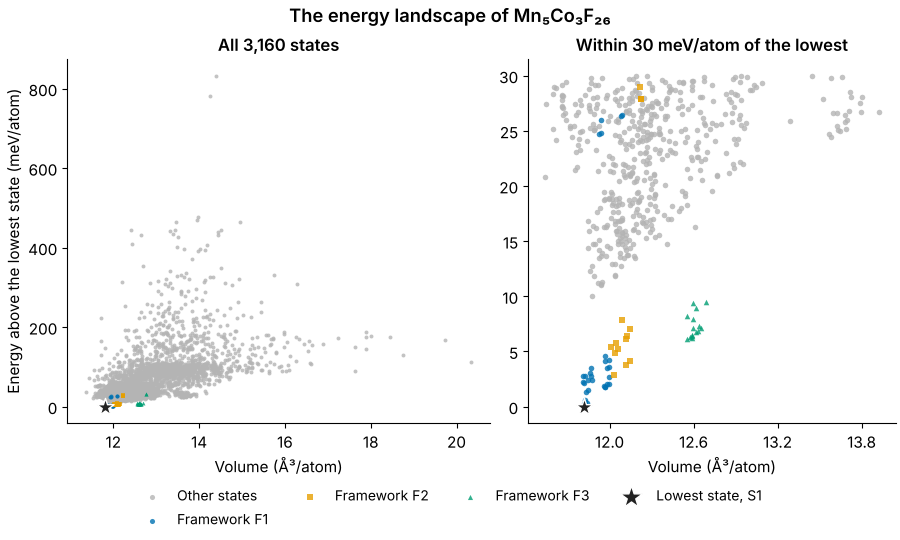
The energy and volume of the 3,160 states that the search relaxed fully, of which 533 lie within 30 meV/atom of the lowest. The lowest, S1, has space group P1 and 11.81 Å³/atom. Only the lower starts were followed to the end, so high states are under-counted. A framework's colour marks any state that loosely matches its geometry, in a cell of any size.

## The low-lying structures

S1, with 34 atoms in the cell that was calculated:
P1; a 5.015, b 5.222, c 15.564, α 93.9, β 98.9, γ 90.5
Mn 0.419 0.676 0.750
Mn 0.541 0.643 0.985
Mn 0.919 0.176 0.751
Mn 0.148 0.128 0.216
Mn 0.793 0.198 0.519
Co 0.299 0.698 0.514
Co 0.660 0.628 0.222
Co 0.041 0.142 0.984
F 0.101 0.480 0.783
F 0.953 0.832 0.184
F 0.566 0.374 0.720
F 0.455 0.946 0.241
F 0.520 0.017 0.553
F 0.494 0.627 0.101
F 0.596 0.655 0.869
F 0.964 0.900 0.497
F 0.355 0.701 0.409
F 0.351 0.339 0.956
F 0.730 0.948 0.012
F 0.251 0.697 0.633
F 0.632 0.494 0.550
F 0.889 0.443 0.012
F 0.845 0.311 0.184
F 0.084 0.128 0.321
F 0.274 0.977 0.781
F 0.980 0.202 0.636
F 0.817 0.628 0.327
F 0.223 0.128 0.102
F 0.855 0.154 0.865
F 0.080 0.378 0.494
F 0.631 0.194 0.415
F 0.743 0.870 0.720
F 0.342 0.426 0.240
F 0.194 0.844 0.954
Mn has 6 F at 1.70–2.07 Å; Co has 6 F at 1.70–2.01 Å.
Volume 11.81 Å³/atom. Energy 0.0 meV/atom.
By those neighbours, the Mn polyhedra share corners with one another and form isolated groups and sheets; no two Co share an anion. All the bonds between cations and anions together form sheets.

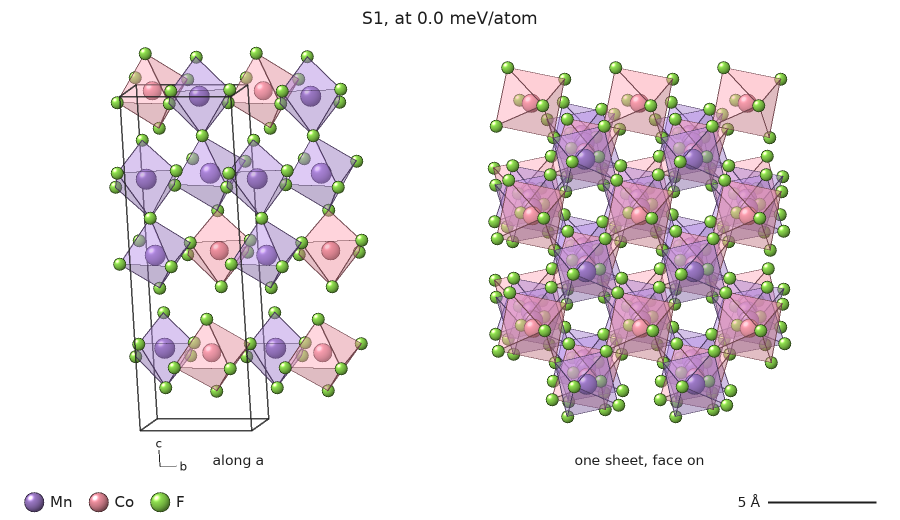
S1, at 0.0 meV/atom, seen along a (left) and as one sheet, face on (right), with its conventional cell outlined. Polyhedra are drawn round Mn and Co.

S2, with 34 atoms in the cell that was calculated:
P1; a 5.018, b 5.217, c 15.592, α 93.9, β 99.2, γ 90.5
Mn 0.414 0.674 0.752
Mn 0.306 0.697 0.520
Mn 0.539 0.640 0.986
Mn 0.912 0.174 0.750
Mn 0.150 0.124 0.217
Co 0.662 0.624 0.223
Co 0.794 0.197 0.514
Co 0.038 0.140 0.984
F 0.094 0.478 0.782
F 0.954 0.828 0.184
F 0.557 0.372 0.722
F 0.456 0.941 0.240
F 0.500 0.994 0.552
F 0.493 0.623 0.102
F 0.593 0.653 0.870
F 0.999 0.879 0.496
F 0.367 0.699 0.415
F 0.348 0.336 0.956
F 0.728 0.945 0.013
F 0.235 0.696 0.635
F 0.611 0.515 0.552
F 0.887 0.440 0.012
F 0.846 0.307 0.184
F 0.088 0.122 0.321
F 0.268 0.976 0.782
F 0.962 0.200 0.635
F 0.821 0.626 0.328
F 0.221 0.125 0.102
F 0.853 0.152 0.865
F 0.113 0.398 0.496
F 0.636 0.195 0.409
F 0.734 0.867 0.720
F 0.344 0.423 0.240
F 0.191 0.841 0.954
Mn has 6 F at 1.70–2.08 Å; Co has 6 F at 1.70–2.00 Å.
Volume 11.82 Å³/atom. Energy 0.0 meV/atom.
By those neighbours, the Mn polyhedra share corners with one another and form isolated groups and sheets; no two Co share an anion. All the bonds between cations and anions together form sheets.

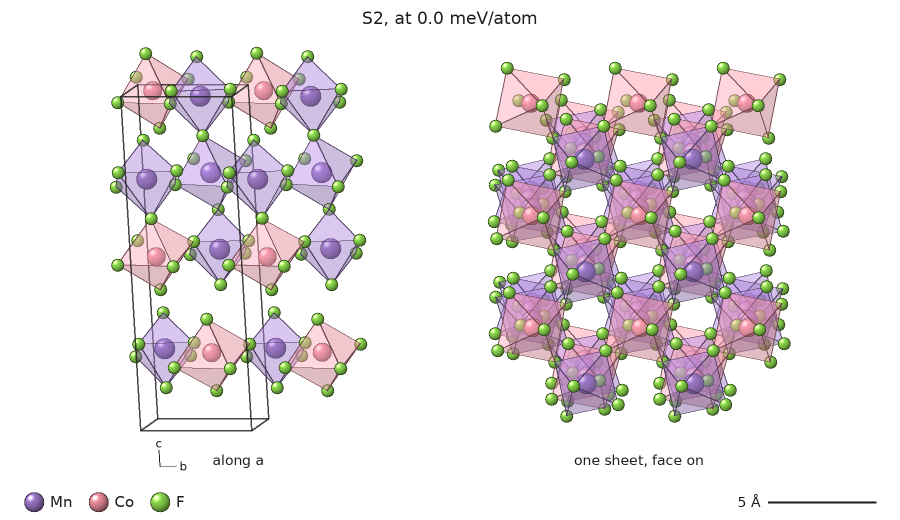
S2, at 0.0 meV/atom, seen along a (left) and as one sheet, face on (right), with its conventional cell outlined. Polyhedra are drawn round Mn and Co.

S3, with 34 atoms in the cell that was calculated:
P1; a 5.015, b 5.225, c 15.559, α 93.8, β 98.8, γ 90.5
Mn 0.671 0.324 0.249
Mn 0.170 0.824 0.249
Mn 0.920 0.873 0.783
Mn 0.273 0.801 0.481
Mn 0.051 0.859 0.016
Co 0.784 0.301 0.486
Co 0.550 0.359 0.015
Co 0.426 0.374 0.779
F 0.316 0.523 0.218
F 0.760 0.169 0.814
F 0.849 0.630 0.280
F 0.206 0.053 0.758
F 0.969 0.983 0.448
F 0.376 0.373 0.896
F 0.732 0.346 0.135
F 0.466 0.099 0.504
F 0.941 0.301 0.591
F 0.397 0.657 0.045
F 0.705 0.059 0.987
F 0.619 0.299 0.366
F 0.079 0.505 0.449
F 0.862 0.554 0.988
F 0.648 0.693 0.817
F 0.756 0.871 0.678
F 0.490 0.020 0.218
F 0.347 0.801 0.365
F 0.482 0.377 0.673
F 0.107 0.874 0.900
F 0.992 0.847 0.131
F 0.580 0.619 0.505
F 0.210 0.800 0.586
F 0.026 0.126 0.279
F 0.090 0.576 0.760
F 0.241 0.162 0.044
Mn has 6 F at 1.70–2.08 Å; Co has 6 F at 1.70–2.02 Å.
Volume 11.82 Å³/atom. Energy +0.3 meV/atom.
By those neighbours, the Mn polyhedra share corners with one another and form sheets; the Co polyhedra share corners with one another and form isolated groups. All the bonds between cations and anions together form sheets.

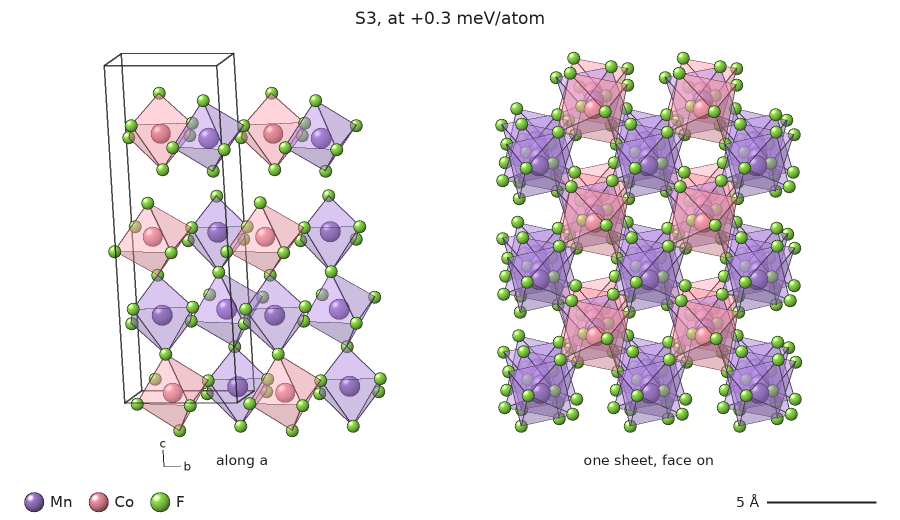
S3, at +0.3 meV/atom, seen along a (left) and as one sheet, face on (right), with its conventional cell outlined. Polyhedra are drawn round Mn and Co.

S4, with 34 atoms in the cell that was calculated:
P1; a 5.017, b 5.226, c 15.563, α 93.8, β 98.5, γ 90.5
Mn 0.418 0.674 0.750
Mn 0.534 0.639 0.984
Mn 0.918 0.174 0.752
Mn 0.661 0.624 0.218
Mn 0.797 0.197 0.520
Co 0.303 0.698 0.515
Co 0.154 0.123 0.222
Co 0.035 0.139 0.986
F 0.099 0.478 0.783
F 0.933 0.805 0.183
F 0.565 0.372 0.721
F 0.490 0.921 0.240
F 0.523 0.015 0.553
F 0.476 0.624 0.100
F 0.592 0.651 0.869
F 0.968 0.900 0.498
F 0.360 0.698 0.410
F 0.343 0.336 0.956
F 0.722 0.943 0.013
F 0.252 0.697 0.634
F 0.635 0.492 0.551
F 0.879 0.439 0.013
F 0.821 0.329 0.186
F 0.097 0.123 0.327
F 0.272 0.974 0.782
F 0.980 0.200 0.637
F 0.822 0.625 0.322
F 0.206 0.124 0.104
F 0.853 0.152 0.866
F 0.083 0.378 0.496
F 0.636 0.195 0.416
F 0.742 0.869 0.721
F 0.374 0.444 0.242
F 0.188 0.842 0.955
Mn has 6 F at 1.70–2.07 Å; Co has 6 F at 1.70–2.02 Å.
Volume 11.84 Å³/atom. Energy +0.3 meV/atom.
By those neighbours, the Mn polyhedra share corners with one another and form sheets; the Co polyhedra share corners with one another and form isolated groups. All the bonds between cations and anions together form sheets.

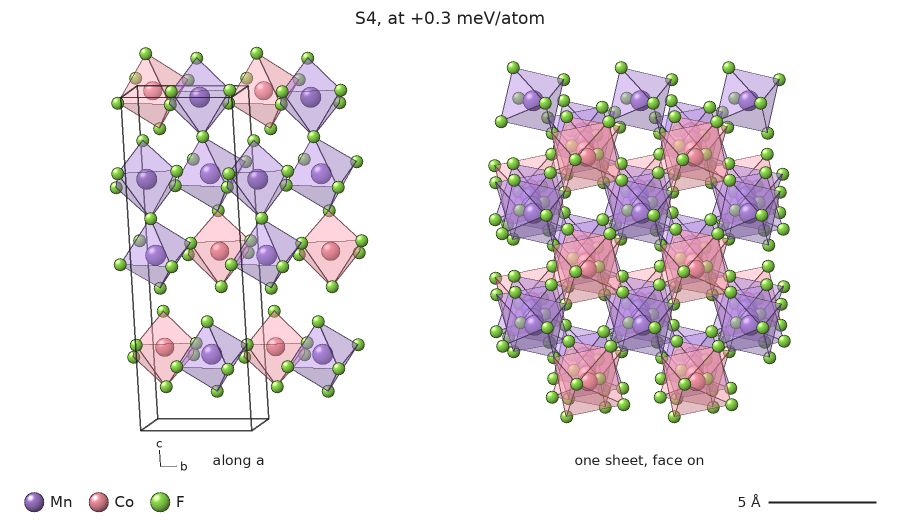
S4, at +0.3 meV/atom, seen along a (left) and as one sheet, face on (right), with its conventional cell outlined. Polyhedra are drawn round Mn and Co.

S5, with 34 atoms in the cell that was calculated:
P1; a 5.001, b 5.233, c 15.576, α 93.6, β 98.8, γ 90.0
Mn 0.665 0.329 0.248
Mn 0.788 0.302 0.480
Mn 0.165 0.830 0.249
Mn 0.932 0.872 0.782
Mn 0.438 0.372 0.780
Co 0.553 0.359 0.015
Co 0.281 0.802 0.485
Co 0.053 0.859 0.015
F 0.312 0.528 0.218
F 0.773 0.168 0.815
F 0.840 0.632 0.280
F 0.216 0.052 0.756
F 0.949 0.007 0.448
F 0.379 0.368 0.897
F 0.730 0.354 0.134
F 0.502 0.121 0.504
F 0.951 0.301 0.584
F 0.380 0.659 0.043
F 0.726 0.059 0.989
F 0.601 0.303 0.364
F 0.061 0.484 0.447
F 0.855 0.559 0.989
F 0.658 0.691 0.815
F 0.764 0.877 0.678
F 0.487 0.027 0.217
F 0.332 0.803 0.366
F 0.493 0.373 0.675
F 0.116 0.866 0.897
F 0.991 0.854 0.134
F 0.617 0.600 0.503
F 0.224 0.800 0.590
F 0.018 0.133 0.280
F 0.099 0.576 0.757
F 0.253 0.159 0.043
Mn has 6 F at 1.70–2.06 Å; Co has 6 F at 1.70–2.01 Å.
Volume 11.82 Å³/atom. Energy +0.4 meV/atom.
By those neighbours, the Mn polyhedra share corners with one another and form sheets; the Co polyhedra share corners with one another and form isolated groups and sheets. All the bonds between cations and anions together form sheets.

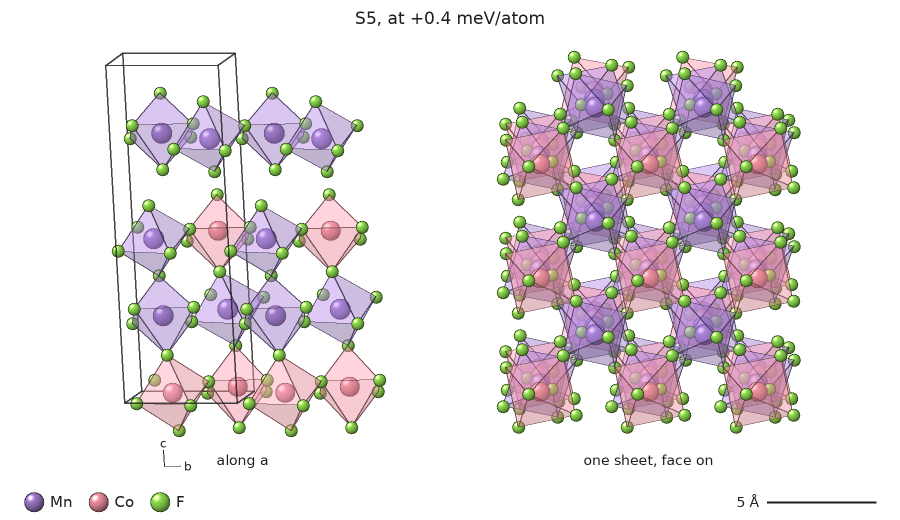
S5, at +0.4 meV/atom, seen along a (left) and as one sheet, face on (right), with its conventional cell outlined. Polyhedra are drawn round Mn and Co.

S6, with 34 atoms in the cell that was calculated:
P1; a 5.003, b 5.234, c 15.583, α 93.7, β 99.2, γ 90.0
Mn 0.666 0.329 0.249
Mn 0.790 0.300 0.481
Mn 0.164 0.829 0.248
Mn 0.445 0.369 0.782
Mn 0.283 0.800 0.482
Co 0.549 0.359 0.015
Co 0.935 0.869 0.777
Co 0.049 0.859 0.014
F 0.311 0.527 0.217
F 0.750 0.186 0.816
F 0.842 0.632 0.281
F 0.252 0.071 0.758
F 0.947 0.003 0.448
F 0.372 0.366 0.897
F 0.728 0.356 0.134
F 0.504 0.122 0.506
F 0.958 0.298 0.585
F 0.376 0.659 0.042
F 0.721 0.058 0.989
F 0.602 0.303 0.364
F 0.064 0.479 0.447
F 0.850 0.558 0.989
F 0.638 0.663 0.814
F 0.775 0.872 0.672
F 0.488 0.027 0.217
F 0.340 0.802 0.365
F 0.509 0.369 0.678
F 0.100 0.866 0.895
F 0.989 0.855 0.134
F 0.622 0.597 0.504
F 0.232 0.798 0.588
F 0.019 0.131 0.280
F 0.136 0.550 0.757
F 0.249 0.158 0.043
Mn has 6 F at 1.70–2.06 Å; Co has 6 F at 1.70–2.01 Å.
Volume 11.82 Å³/atom. Energy +0.6 meV/atom.
By those neighbours, the Mn polyhedra share corners with one another and form isolated groups and sheets; the Co polyhedra share corners with one another and form sheets. All the bonds between cations and anions together form sheets.

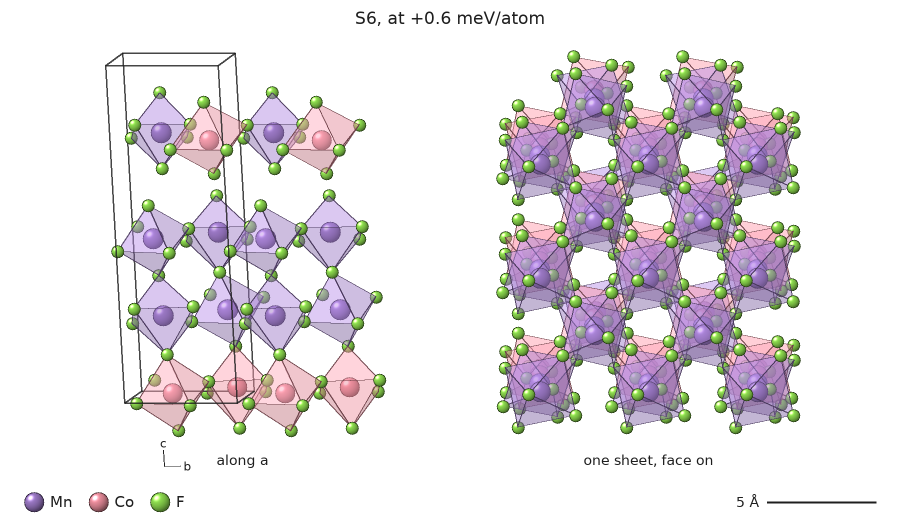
S6, at +0.6 meV/atom, seen along a (left) and as one sheet, face on (right), with its conventional cell outlined. Polyhedra are drawn round Mn and Co.

S7, with 34 atoms in the cell that was calculated:
P1; a 5.009, b 5.233, c 15.555, α 93.6, β 98.6, γ 90.9
Mn 0.677 0.322 0.251
Mn 0.928 0.874 0.783
Mn 0.434 0.374 0.782
Mn 0.280 0.803 0.482
Mn 0.053 0.853 0.016
Co 0.792 0.304 0.487
Co 0.553 0.353 0.016
Co 0.176 0.822 0.250
F 0.329 0.525 0.220
F 0.771 0.168 0.815
F 0.866 0.628 0.279
F 0.216 0.052 0.757
F 0.978 0.987 0.449
F 0.374 0.369 0.898
F 0.736 0.338 0.136
F 0.475 0.101 0.506
F 0.949 0.304 0.592
F 0.401 0.650 0.046
F 0.707 0.056 0.987
F 0.626 0.303 0.366
F 0.084 0.509 0.449
F 0.864 0.548 0.987
F 0.653 0.693 0.818
F 0.763 0.874 0.679
F 0.485 0.019 0.220
F 0.358 0.807 0.367
F 0.491 0.378 0.676
F 0.114 0.871 0.901
F 0.992 0.836 0.130
F 0.586 0.620 0.506
F 0.213 0.800 0.586
F 0.024 0.120 0.278
F 0.095 0.579 0.760
F 0.245 0.156 0.046
Mn has 6 F at 1.70–2.06 Å; Co has 6 F at 1.70–2.01 Å.
Volume 11.83 Å³/atom. Energy +1.3 meV/atom.
By those neighbours, the Mn polyhedra share corners with one another and form isolated groups and sheets; no two Co share an anion. All the bonds between cations and anions together form sheets.

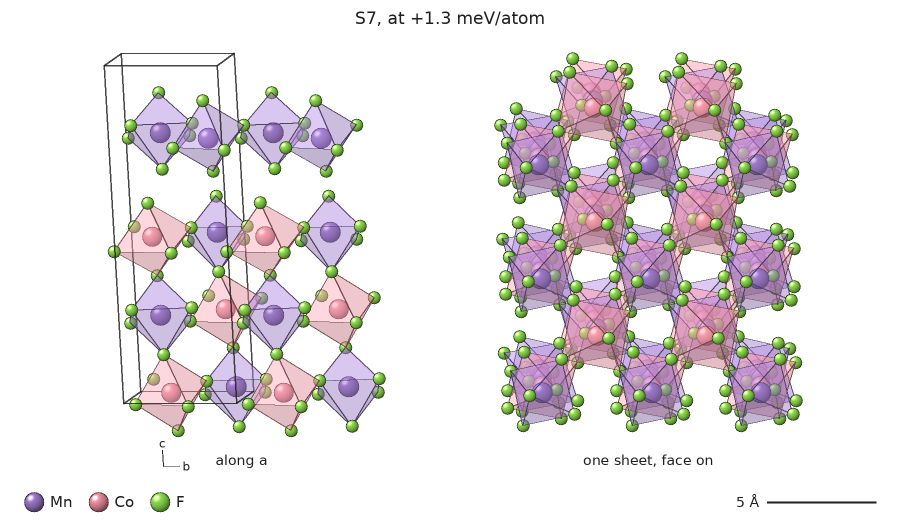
S7, at +1.3 meV/atom, seen along a (left) and as one sheet, face on (right), with its conventional cell outlined. Polyhedra are drawn round Mn and Co.

S8, with 34 atoms in the cell that was calculated:
P1; a 5.011, b 5.236, c 15.564, α 93.6, β 98.7, γ 90.9
Mn 0.301 0.695 0.520
Mn 0.534 0.645 0.986
Mn 0.909 0.175 0.753
Mn 0.665 0.627 0.219
Mn 0.793 0.195 0.518
Co 0.408 0.675 0.752
Co 0.159 0.127 0.223
Co 0.035 0.145 0.987
F 0.101 0.478 0.782
F 0.937 0.809 0.184
F 0.562 0.378 0.724
F 0.494 0.923 0.240
F 0.494 0.992 0.553
F 0.477 0.626 0.101
F 0.594 0.660 0.872
F 0.995 0.874 0.495
F 0.370 0.699 0.416
F 0.342 0.341 0.956
F 0.723 0.949 0.015
F 0.224 0.690 0.634
F 0.604 0.515 0.553
F 0.880 0.443 0.014
F 0.825 0.334 0.188
F 0.101 0.121 0.328
F 0.256 0.972 0.782
F 0.964 0.194 0.637
F 0.828 0.631 0.323
F 0.209 0.131 0.106
F 0.850 0.159 0.867
F 0.107 0.397 0.495
F 0.639 0.195 0.413
F 0.718 0.871 0.723
F 0.378 0.448 0.244
F 0.187 0.848 0.957
Mn has 6 F at 1.70–2.06 Å; Co has 6 F at 1.70–2.03 Å.
Volume 11.85 Å³/atom. Energy +1.5 meV/atom.
By those neighbours, the Mn polyhedra share corners with one another and form isolated groups and sheets; the Co polyhedra share corners with one another and form isolated groups. All the bonds between cations and anions together form sheets.

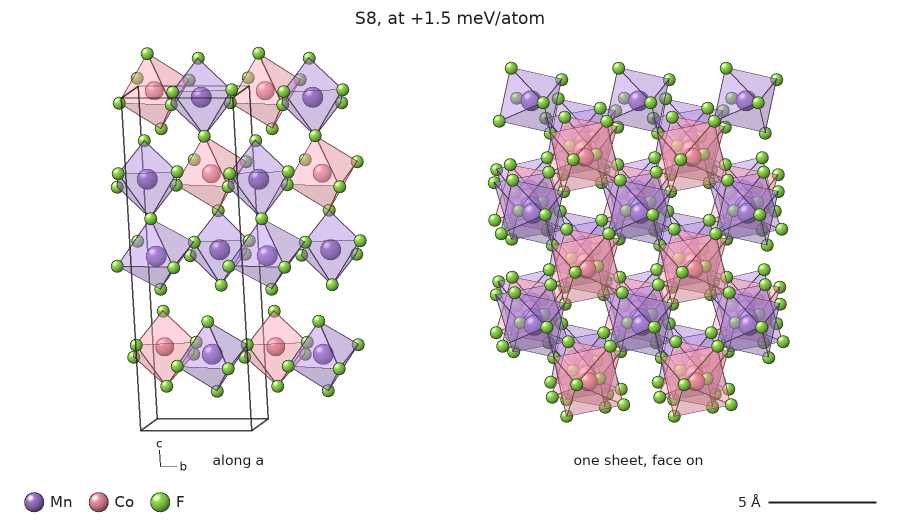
S8, at +1.5 meV/atom, seen along a (left) and as one sheet, face on (right), with its conventional cell outlined. Polyhedra are drawn round Mn and Co.

S9, with 34 atoms in the cell that was calculated:
P1; a 5.049, b 5.217, c 15.643, α 89.6, β 81.0, γ 89.7
Mn 0.418 0.306 0.250
Mn 0.293 0.366 0.481
Mn 0.041 0.804 0.015
Mn 0.918 0.807 0.251
Mn 0.648 0.367 0.784
Co 0.159 0.868 0.778
Co 0.800 0.867 0.486
Co 0.540 0.305 0.015
F 0.067 0.509 0.279
F 0.452 0.655 0.815
F 0.599 0.604 0.222
F 0.953 0.555 0.760
F 0.466 0.073 0.503
F 0.998 0.841 0.899
F 0.086 0.767 0.132
F 0.022 0.179 0.450
F 0.136 0.386 0.585
F 0.850 0.101 0.041
F 0.230 0.506 0.989
F 0.474 0.345 0.365
F 0.578 0.552 0.503
F 0.386 0.010 0.989
F 0.345 0.176 0.816
F 0.589 0.389 0.679
F 0.241 0.007 0.278
F 0.755 0.849 0.367
F 0.311 0.889 0.673
F 0.717 0.343 0.898
F 0.364 0.268 0.135
F 0.130 0.656 0.450
F 0.850 0.884 0.591
F 0.770 0.104 0.221
F 0.842 0.074 0.762
F 0.697 0.596 0.043
Mn has 6 F at 1.70–2.05 Å; Co has 6 F at 1.70–2.01 Å.
Volume 11.97 Å³/atom. Energy +1.8 meV/atom.
By those neighbours, the Mn polyhedra share corners with one another and form isolated groups and sheets; no two Co share an anion. All the bonds between cations and anions together form sheets.

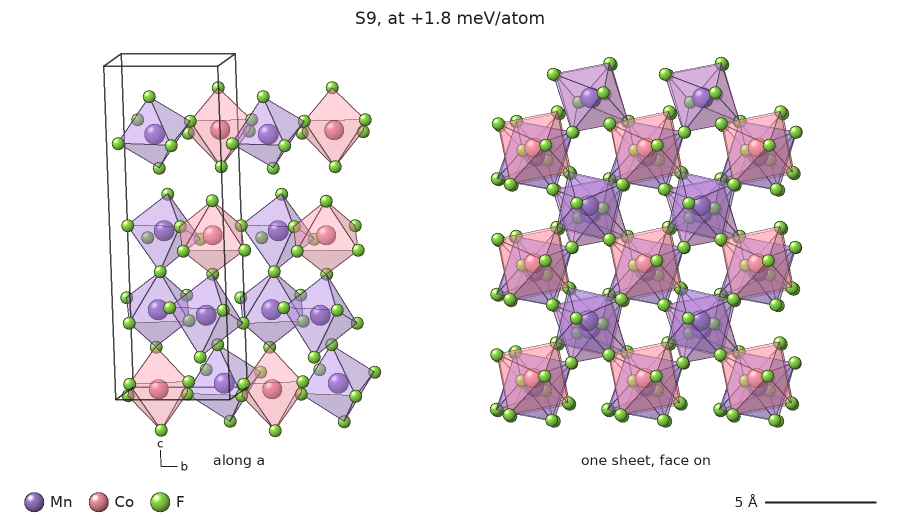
S9, at +1.8 meV/atom, seen along a (left) and as one sheet, face on (right), with its conventional cell outlined. Polyhedra are drawn round Mn and Co.

S10, with 34 atoms in the cell that was calculated:
P1; a 5.031, b 5.232, c 15.658, α 89.2, β 80.8, γ 90.0
Mn 0.670 0.689 0.751
Mn 0.936 0.133 0.219
Mn 0.773 0.634 0.519
Mn 0.172 0.189 0.749
Mn 0.430 0.633 0.218
Co 0.285 0.133 0.514
Co 0.055 0.195 0.984
Co 0.555 0.695 0.985
F 0.349 0.488 0.721
F 0.270 0.345 0.186
F 0.820 0.391 0.779
F 0.713 0.447 0.242
F 0.967 0.927 0.498
F 0.884 0.163 0.103
F 0.225 0.226 0.865
F 0.470 0.821 0.552
F 0.716 0.618 0.415
F 0.879 0.903 0.959
F 0.230 0.488 0.010
F 0.842 0.650 0.635
F 0.081 0.448 0.496
F 0.355 0.989 0.010
F 0.157 0.822 0.185
F 0.264 0.607 0.321
F 0.523 0.988 0.721
F 0.122 0.151 0.633
F 0.984 0.108 0.324
F 0.612 0.664 0.103
F 0.501 0.726 0.866
F 0.580 0.344 0.550
F 0.439 0.116 0.410
F 0.993 0.892 0.778
F 0.599 0.924 0.241
F 0.756 0.403 0.959
Mn has 6 F at 1.70–2.05 Å; Co has 6 F at 1.70–2.01 Å.
Volume 11.96 Å³/atom. Energy +1.8 meV/atom.
By those neighbours, the Mn polyhedra share corners with one another and form sheets; the Co polyhedra share corners with one another and form isolated groups and sheets. All the bonds between cations and anions together form sheets.

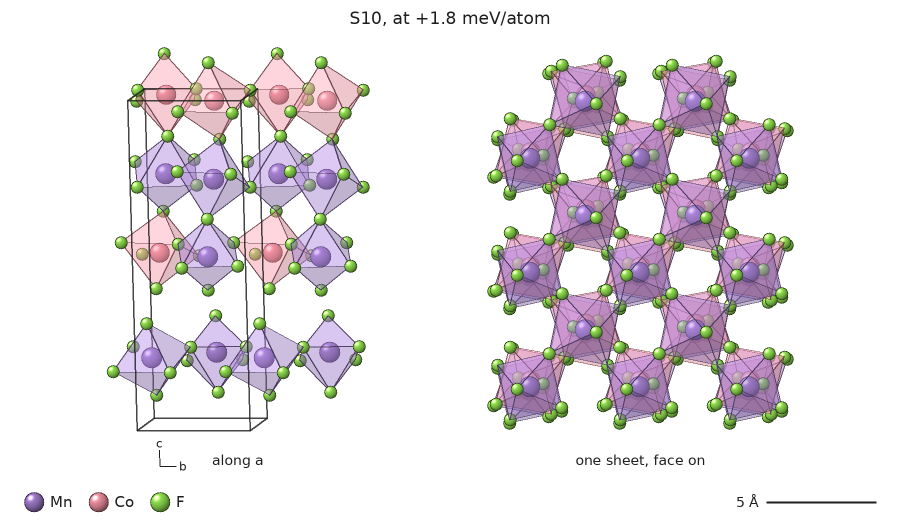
S10, at +1.8 meV/atom, seen along a (left) and as one sheet, face on (right), with its conventional cell outlined. Polyhedra are drawn round Mn and Co.

S11, with 34 atoms in the cell that was calculated:
P1; a 5.010, b 5.252, c 15.658, α 90.7, β 99.1, γ 90.0
Mn 0.577 0.683 0.250
Mn 0.701 0.623 0.481
Mn 0.075 0.183 0.249
Mn 0.357 0.644 0.783
Mn 0.194 0.123 0.483
Co 0.846 0.143 0.778
Co 0.960 0.197 0.014
Co 0.460 0.697 0.016
F 0.929 0.479 0.280
F 0.551 0.358 0.814
F 0.399 0.386 0.221
F 0.049 0.456 0.759
F 0.531 0.914 0.504
F 0.007 0.169 0.896
F 0.907 0.223 0.135
F 0.974 0.808 0.448
F 0.866 0.604 0.585
F 0.175 0.892 0.041
F 0.747 0.504 0.991
F 0.516 0.642 0.365
F 0.415 0.439 0.505
F 0.648 0.004 0.991
F 0.661 0.835 0.816
F 0.417 0.620 0.679
F 0.754 0.980 0.281
F 0.248 0.142 0.366
F 0.690 0.119 0.674
F 0.288 0.669 0.898
F 0.632 0.723 0.135
F 0.860 0.333 0.450
F 0.144 0.105 0.588
F 0.225 0.886 0.221
F 0.162 0.934 0.761
F 0.270 0.392 0.041
Mn has 6 F at 1.70–2.05 Å; Co has 6 F at 1.70–2.01 Å.
Volume 11.96 Å³/atom. Energy +1.9 meV/atom.
By those neighbours, the Mn polyhedra share corners with one another and form isolated groups and sheets; the Co polyhedra share corners with one another and form sheets. All the bonds between cations and anions together form sheets.

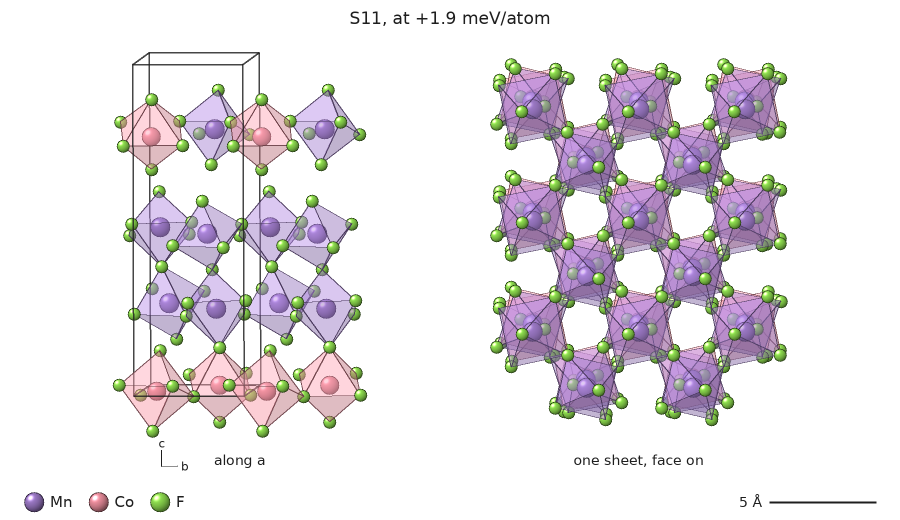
S11, at +1.9 meV/atom, seen along a (left) and as one sheet, face on (right), with its conventional cell outlined. Polyhedra are drawn round Mn and Co.

S12, with 34 atoms in the cell that was calculated:
P1; a 5.051, b 5.222, c 15.639, α 89.6, β 81.0, γ 89.7
Mn 0.673 0.693 0.750
Mn 0.775 0.634 0.519
Mn 0.175 0.194 0.750
Mn 0.422 0.635 0.217
Mn 0.552 0.696 0.985
Co 0.052 0.196 0.985
Co 0.928 0.134 0.221
Co 0.286 0.133 0.514
F 0.353 0.493 0.722
F 0.260 0.347 0.187
F 0.822 0.397 0.779
F 0.707 0.449 0.240
F 0.969 0.927 0.499
F 0.884 0.159 0.104
F 0.225 0.232 0.865
F 0.472 0.823 0.551
F 0.718 0.619 0.414
F 0.895 0.905 0.957
F 0.209 0.490 0.011
F 0.844 0.650 0.634
F 0.082 0.447 0.495
F 0.363 0.994 0.011
F 0.150 0.824 0.184
F 0.263 0.614 0.321
F 0.526 0.990 0.721
F 0.128 0.156 0.633
F 0.978 0.111 0.326
F 0.604 0.659 0.100
F 0.504 0.734 0.868
F 0.582 0.345 0.549
F 0.438 0.114 0.409
F 0.994 0.896 0.777
F 0.594 0.927 0.238
F 0.743 0.400 0.959
Mn has 6 F at 1.70–2.06 Å; Co has 6 F at 1.70–2.02 Å.
Volume 11.98 Å³/atom. Energy +2.0 meV/atom.
By those neighbours, the Mn polyhedra share corners with one another and form sheets; the Co polyhedra share corners with one another and form isolated groups. All the bonds between cations and anions together form sheets.

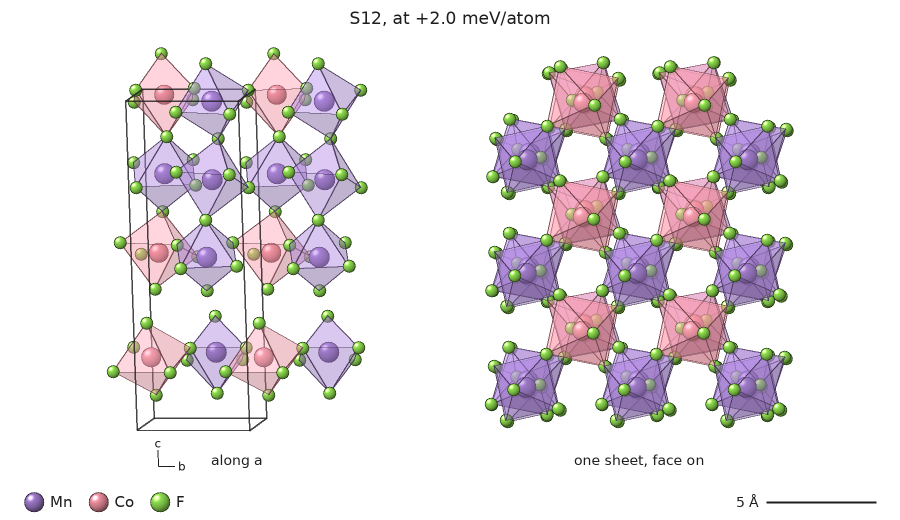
S12, at +2.0 meV/atom, seen along a (left) and as one sheet, face on (right), with its conventional cell outlined. Polyhedra are drawn round Mn and Co.

S13, with 34 atoms in the cell that was calculated:
P1; a 5.055, b 5.220, c 15.641, α 89.7, β 81.3, γ 89.7
Mn 0.417 0.303 0.248
Mn 0.296 0.363 0.479
Mn 0.034 0.799 0.015
Mn 0.917 0.803 0.250
Mn 0.161 0.860 0.782
Co 0.655 0.361 0.778
Co 0.802 0.864 0.485
Co 0.535 0.300 0.013
F 0.066 0.506 0.278
F 0.432 0.671 0.814
F 0.598 0.600 0.220
F 0.989 0.568 0.760
F 0.468 0.070 0.502
F 0.982 0.835 0.899
F 0.082 0.763 0.131
F 0.024 0.175 0.448
F 0.140 0.384 0.584
F 0.843 0.096 0.040
F 0.223 0.502 0.988
F 0.473 0.341 0.363
F 0.580 0.550 0.501
F 0.377 0.006 0.988
F 0.323 0.147 0.813
F 0.603 0.383 0.673
F 0.240 0.004 0.276
F 0.755 0.847 0.366
F 0.317 0.881 0.678
F 0.701 0.337 0.895
F 0.363 0.264 0.133
F 0.131 0.653 0.449
F 0.853 0.881 0.590
F 0.768 0.099 0.220
F 0.875 0.046 0.760
F 0.692 0.591 0.041
Mn has 6 F at 1.70–2.05 Å; Co has 6 F at 1.70–2.02 Å.
Volume 12.00 Å³/atom. Energy +2.0 meV/atom.
By those neighbours, the Mn polyhedra share corners with one another and form sheets; the Co polyhedra share corners with one another and form isolated groups. All the bonds between cations and anions together form sheets.

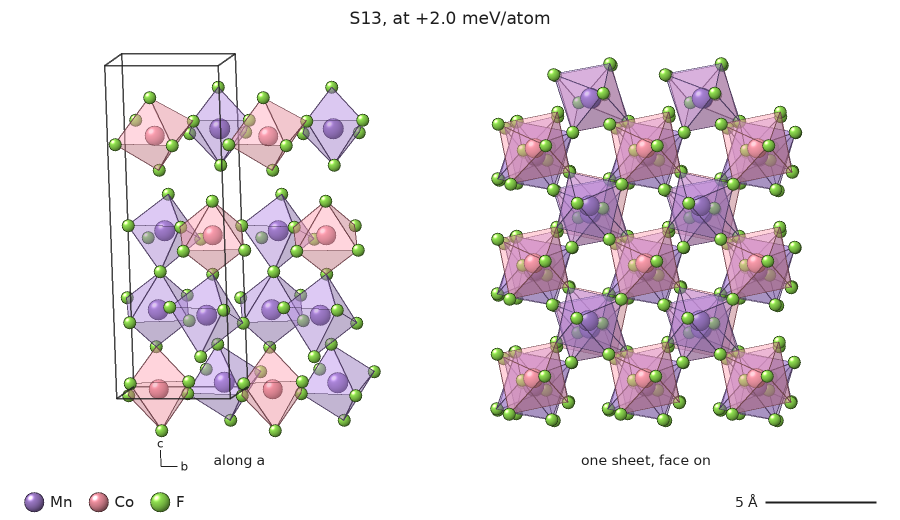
S13, at +2.0 meV/atom, seen along a (left) and as one sheet, face on (right), with its conventional cell outlined. Polyhedra are drawn round Mn and Co.

S14, with 34 atoms in the cell that was calculated:
P1; a 4.977, b 5.225, c 15.650, α 93.5, β 98.3, γ 90.2
Mn 0.342 0.757 0.750
Mn 0.707 0.269 0.518
Mn 0.471 0.730 0.988
Mn 0.970 0.228 0.986
Mn 0.069 0.200 0.217
Co 0.581 0.700 0.223
Co 0.213 0.769 0.513
Co 0.843 0.257 0.751
F 0.051 0.573 0.779
F 0.878 0.904 0.185
F 0.513 0.451 0.726
F 0.379 0.019 0.242
F 0.433 0.089 0.552
F 0.416 0.704 0.103
F 0.793 0.252 0.865
F 0.875 0.971 0.494
F 0.277 0.775 0.409
F 0.286 0.423 0.956
F 0.652 0.038 0.017
F 0.160 0.763 0.628
F 0.550 0.565 0.550
F 0.825 0.529 0.016
F 0.764 0.382 0.184
F 0.999 0.197 0.320
F 0.173 0.063 0.777
F 0.891 0.265 0.636
F 0.739 0.695 0.326
F 0.150 0.201 0.103
F 0.532 0.752 0.876
F 0.997 0.445 0.492
F 0.543 0.271 0.415
F 0.638 0.939 0.725
F 0.261 0.499 0.240
F 0.115 0.928 0.955
Mn has 6 F at 1.70–2.08 Å; Co has 6 F at 1.70–2.02 Å.
Volume 11.82 Å³/atom. Energy +2.1 meV/atom.
By those neighbours, the Mn polyhedra share corners with one another and form isolated groups and sheets; no two Co share an anion. All the bonds between cations and anions together form sheets.

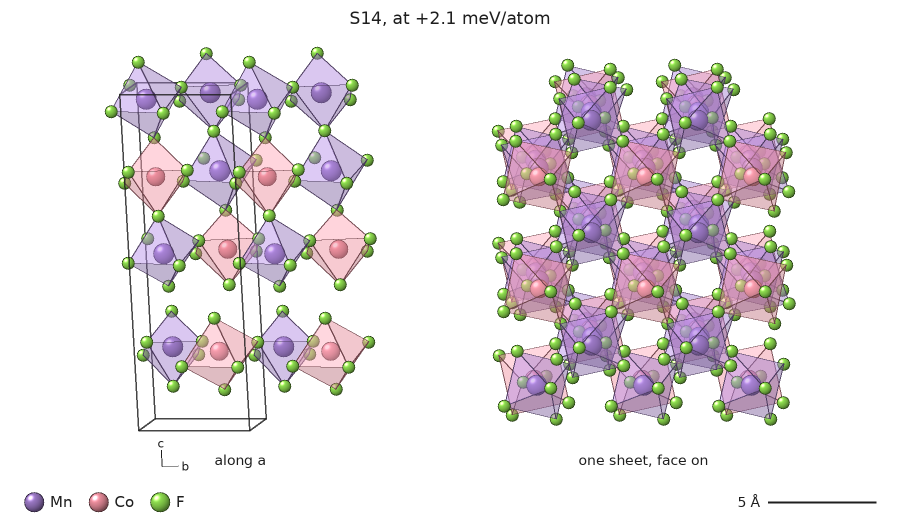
S14, at +2.1 meV/atom, seen along a (left) and as one sheet, face on (right), with its conventional cell outlined. Polyhedra are drawn round Mn and Co.

S15, with 34 atoms in the cell that was calculated:
P1; a 4.926, b 5.262, c 15.676, α 87.4, β 81.6, γ 89.9
Mn 0.263 0.241 0.751
Mn 0.370 0.222 0.520
Mn 0.766 0.741 0.748
Mn 0.518 0.784 0.218
Mn 0.630 0.761 0.985
Co 0.130 0.260 0.987
Co 0.005 0.285 0.224
Co 0.883 0.721 0.513
F 0.974 0.078 0.721
F 0.324 0.488 0.242
F 0.440 0.917 0.776
F 0.825 0.598 0.183
F 0.563 0.517 0.495
F 0.173 0.275 0.101
F 0.824 0.751 0.860
F 0.063 0.407 0.553
F 0.295 0.212 0.417
F 0.925 0.943 0.012
F 0.337 0.575 0.957
F 0.453 0.234 0.632
F 0.681 0.037 0.494
F 0.462 0.064 0.958
F 0.209 0.971 0.244
F 0.594 0.792 0.321
F 0.090 0.564 0.723
F 0.711 0.729 0.633
F 0.841 0.294 0.327
F 0.434 0.775 0.107
F 0.078 0.247 0.873
F 0.176 0.930 0.553
F 0.048 0.712 0.410
F 0.550 0.408 0.782
F 0.713 0.075 0.185
F 0.796 0.456 0.011
Mn has 6 F at 1.70–2.06 Å; Co has 6 F at 1.70–2.00 Å.
Volume 11.81 Å³/atom. Energy +2.2 meV/atom.
By those neighbours, the Mn polyhedra share corners with one another and form sheets; the Co polyhedra share corners with one another and form isolated groups. All the bonds between cations and anions together form sheets.

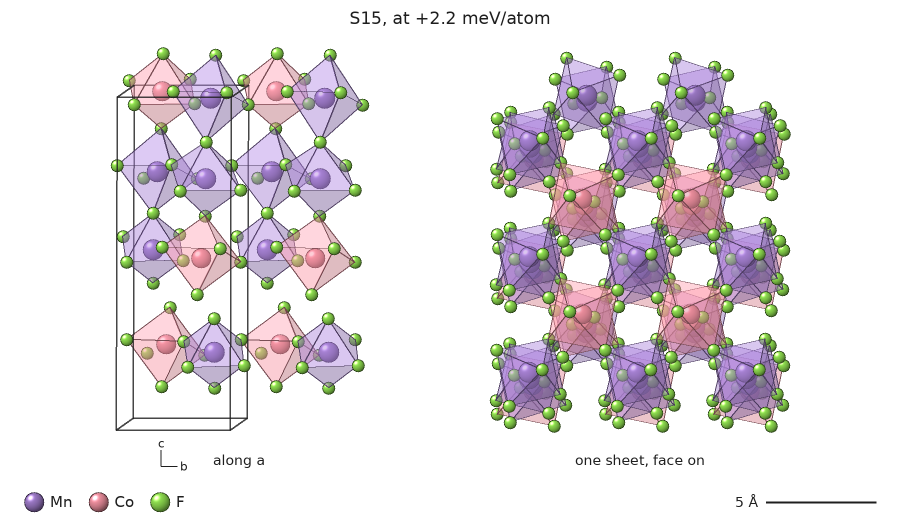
S15, at +2.2 meV/atom, seen along a (left) and as one sheet, face on (right), with its conventional cell outlined. Polyhedra are drawn round Mn and Co.

S16, with 34 atoms in the cell that was calculated:
P1; a 4.980, b 5.229, c 15.647, α 93.5, β 98.0, γ 90.2
Mn 0.668 0.337 0.250
Mn 0.786 0.307 0.480
Mn 0.544 0.364 0.013
Mn 0.168 0.836 0.250
Mn 0.913 0.875 0.781
Co 0.419 0.375 0.776
Co 0.279 0.807 0.484
Co 0.045 0.864 0.015
F 0.313 0.536 0.218
F 0.755 0.170 0.813
F 0.846 0.644 0.280
F 0.203 0.052 0.756
F 0.946 0.012 0.448
F 0.364 0.370 0.891
F 0.733 0.360 0.138
F 0.496 0.128 0.504
F 0.947 0.304 0.583
F 0.374 0.670 0.040
F 0.716 0.058 0.990
F 0.602 0.312 0.364
F 0.061 0.488 0.446
F 0.840 0.547 0.988
F 0.638 0.695 0.815
F 0.751 0.878 0.678
F 0.484 0.032 0.219
F 0.337 0.809 0.367
F 0.484 0.378 0.672
F 0.094 0.871 0.899
F 0.994 0.860 0.129
F 0.617 0.605 0.503
F 0.214 0.803 0.588
F 0.021 0.137 0.280
F 0.081 0.577 0.758
F 0.253 0.180 0.042
Mn has 6 F at 1.70–2.07 Å; Co has 6 F at 1.70–2.02 Å.
Volume 11.84 Å³/atom. Energy +2.4 meV/atom.
By those neighbours, the Mn polyhedra share corners with one another and form isolated groups and sheets; no two Co share an anion. All the bonds between cations and anions together form sheets.

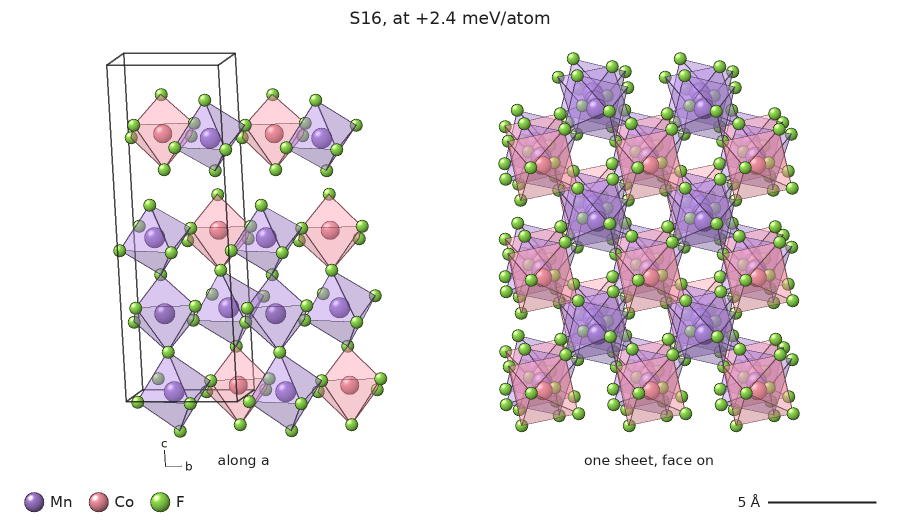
S16, at +2.4 meV/atom, seen along a (left) and as one sheet, face on (right), with its conventional cell outlined. Polyhedra are drawn round Mn and Co.

S17, with 34 atoms in the cell that was calculated:
P1; a 4.989, b 5.219, c 15.696, α 90.6, β 99.0, γ 90.3
Mn 0.411 0.695 0.749
Mn 0.808 0.137 0.521
Mn 0.039 0.189 0.986
Mn 0.538 0.688 0.984
Mn 0.650 0.631 0.216
Co 0.163 0.130 0.221
Co 0.294 0.634 0.514
Co 0.914 0.195 0.752
F 0.097 0.519 0.724
F 0.456 0.340 0.183
F 0.592 0.402 0.776
F 0.959 0.444 0.240
F 0.499 0.946 0.496
F 0.995 0.152 0.100
F 0.088 0.223 0.874
F 0.004 0.848 0.552
F 0.137 0.609 0.410
F 0.849 0.886 0.957
F 0.225 0.496 0.013
F 0.466 0.664 0.637
F 0.614 0.430 0.498
F 0.391 0.984 0.013
F 0.344 0.819 0.183
F 0.586 0.611 0.319
F 0.232 0.990 0.724
F 0.737 0.162 0.633
F 0.321 0.112 0.325
F 0.724 0.650 0.103
F 0.354 0.727 0.860
F 0.116 0.328 0.554
F 0.872 0.113 0.417
F 0.725 0.870 0.777
F 0.843 0.926 0.239
F 0.684 0.393 0.955
Mn has 6 F at 1.70–2.06 Å; Co has 6 F at 1.70–2.02 Å.
Volume 11.87 Å³/atom. Energy +2.5 meV/atom.
By those neighbours, the Mn polyhedra share corners with one another and form isolated groups and sheets; no two Co share an anion. All the bonds between cations and anions together form sheets.

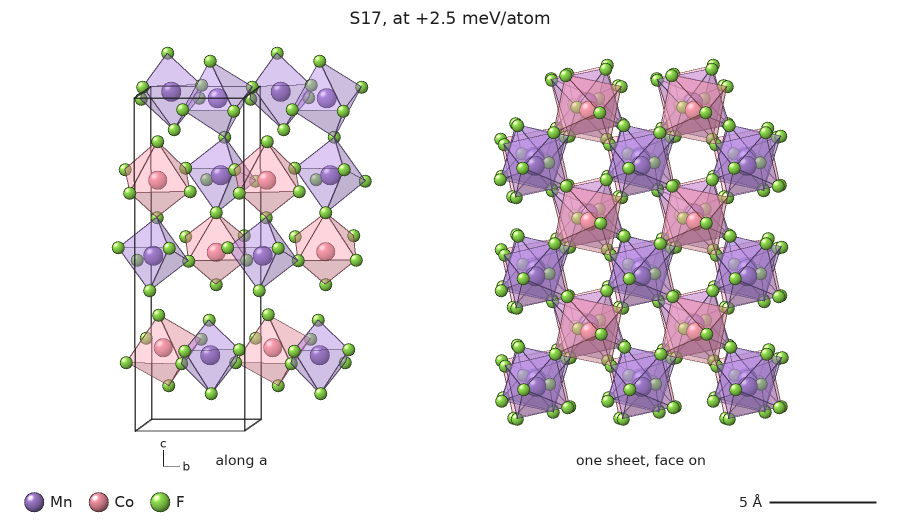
S17, at +2.5 meV/atom, seen along a (left) and as one sheet, face on (right), with its conventional cell outlined. Polyhedra are drawn round Mn and Co.

S18, with 34 atoms in the cell that was calculated:
P1; a 4.971, b 5.302, c 15.673, α 91.5, β 99.0, γ 90.1
Mn 0.668 0.315 0.247
Mn 0.936 0.867 0.780
Mn 0.772 0.331 0.480
Mn 0.170 0.815 0.248
Mn 0.429 0.367 0.781
Co 0.283 0.833 0.485
Co 0.054 0.839 0.014
Co 0.554 0.339 0.014
F 0.958 0.486 0.220
F 0.267 0.655 0.814
F 0.853 0.985 0.221
F 0.712 0.552 0.756
F 0.968 0.045 0.501
F 0.879 0.854 0.896
F 0.228 0.825 0.132
F 0.469 0.137 0.449
F 0.714 0.359 0.584
F 0.865 0.146 0.041
F 0.243 0.531 0.988
F 0.840 0.303 0.363
F 0.080 0.522 0.502
F 0.340 0.031 0.988
F 0.158 0.181 0.815
F 0.260 0.381 0.678
F 0.486 0.645 0.274
F 0.121 0.806 0.365
F 0.990 0.880 0.675
F 0.616 0.353 0.896
F 0.494 0.325 0.132
F 0.575 0.612 0.449
F 0.441 0.859 0.589
F 0.378 0.145 0.274
F 0.601 0.079 0.757
F 0.769 0.646 0.041
Mn has 6 F at 1.70–2.04 Å; Co has 6 F at 1.70–2.00 Å.
Volume 11.99 Å³/atom. Energy +2.6 meV/atom.

S19, with 34 atoms in the cell that was calculated:
P1; a 4.960, b 5.232, c 15.719, α 89.8, β 81.6, γ 89.9
Mn 0.413 0.309 0.252
Mn 0.820 0.860 0.480
Mn 0.538 0.312 0.014
Mn 0.667 0.369 0.779
Mn 0.173 0.869 0.782
Co 0.037 0.811 0.015
Co 0.306 0.362 0.487
Co 0.916 0.809 0.250
F 0.100 0.485 0.279
F 0.449 0.684 0.817
F 0.596 0.603 0.225
F 0.007 0.577 0.758
F 0.510 0.048 0.505
F 0.991 0.840 0.900
F 0.082 0.784 0.128
F 0.014 0.150 0.448
F 0.149 0.384 0.590
F 0.830 0.124 0.042
F 0.241 0.496 0.989
F 0.475 0.337 0.364
F 0.627 0.565 0.503
F 0.368 0.011 0.990
F 0.328 0.160 0.815
F 0.606 0.394 0.675
F 0.235 0.013 0.278
F 0.741 0.838 0.368
F 0.340 0.895 0.680
F 0.729 0.342 0.892
F 0.350 0.282 0.143
F 0.127 0.671 0.447
F 0.889 0.880 0.583
F 0.728 0.134 0.224
F 0.883 0.048 0.757
F 0.703 0.613 0.040
Mn has 6 F at 1.70–2.10 Å; Co has 6 F at 1.70–2.01 Å.
Volume 11.87 Å³/atom. Energy +2.8 meV/atom.

S20, with 34 atoms in the cell that was calculated:
P1; a 4.968, b 5.234, c 15.632, α 93.3, β 98.2, γ 90.5
Mn 0.307 0.697 0.516
Mn 0.920 0.168 0.747
Mn 0.158 0.132 0.217
Mn 0.800 0.197 0.517
Mn 0.049 0.144 0.983
Co 0.421 0.670 0.749
Co 0.549 0.644 0.984
Co 0.670 0.631 0.222
F 0.111 0.474 0.778
F 0.963 0.838 0.183
F 0.574 0.372 0.719
F 0.466 0.947 0.242
F 0.524 0.018 0.552
F 0.507 0.633 0.099
F 0.599 0.652 0.870
F 0.966 0.901 0.493
F 0.370 0.704 0.412
F 0.340 0.327 0.955
F 0.754 0.963 0.010
F 0.241 0.691 0.631
F 0.645 0.493 0.550
F 0.880 0.449 0.008
F 0.854 0.316 0.183
F 0.085 0.126 0.320
F 0.270 0.968 0.779
F 0.987 0.189 0.633
F 0.829 0.627 0.326
F 0.240 0.139 0.105
F 0.856 0.149 0.859
F 0.090 0.374 0.491
F 0.633 0.203 0.414
F 0.732 0.862 0.718
F 0.352 0.430 0.241
F 0.218 0.838 0.958
Mn has 6 F at 1.70–2.05 Å; Co has 6 F at 1.70–2.00 Å.
Volume 11.81 Å³/atom. Energy +2.8 meV/atom.

S21, with 34 atoms in the cell that was calculated:
P1; a 4.990, b 5.242, c 15.585, α 93.4, β 98.9, γ 90.4
Mn 0.299 0.697 0.517
Mn 0.922 0.172 0.751
Mn 0.148 0.130 0.219
Mn 0.656 0.630 0.220
Mn 0.793 0.197 0.519
Co 0.424 0.672 0.752
Co 0.545 0.646 0.985
Co 0.044 0.145 0.986
F 0.114 0.474 0.781
F 0.957 0.834 0.185
F 0.576 0.374 0.721
F 0.457 0.951 0.244
F 0.519 0.017 0.553
F 0.485 0.634 0.103
F 0.610 0.654 0.869
F 0.960 0.902 0.495
F 0.355 0.702 0.412
F 0.342 0.345 0.957
F 0.744 0.947 0.013
F 0.240 0.692 0.633
F 0.636 0.492 0.551
F 0.871 0.444 0.012
F 0.843 0.310 0.185
F 0.079 0.124 0.322
F 0.269 0.969 0.781
F 0.981 0.192 0.636
F 0.813 0.627 0.325
F 0.223 0.138 0.104
F 0.864 0.153 0.866
F 0.080 0.376 0.493
F 0.624 0.201 0.415
F 0.732 0.870 0.722
F 0.341 0.426 0.244
F 0.217 0.847 0.958
Mn has 6 F at 1.70–2.04 Å; Co has 6 F at 1.81–1.98 Å.
Volume 11.82 Å³/atom. Energy +2.8 meV/atom.

S22, with 34 atoms in the cell that was calculated:
P1; a 5.076, b 5.220, c 15.628, α 88.8, β 81.2, γ 89.7
Mn 0.583 0.361 0.749
Mn 0.465 0.357 0.985
Mn 0.083 0.861 0.751
Mn 0.338 0.332 0.220
Mn 0.205 0.812 0.519
Co 0.699 0.311 0.514
Co 0.844 0.832 0.224
Co 0.964 0.856 0.987
F 0.902 0.563 0.778
F 0.067 0.144 0.190
F 0.433 0.659 0.721
F 0.512 0.038 0.241
F 0.475 0.000 0.550
F 0.510 0.316 0.102
F 0.420 0.397 0.868
F 0.031 0.106 0.497
F 0.649 0.300 0.409
F 0.805 0.567 0.960
F 0.124 0.150 0.010
F 0.743 0.323 0.633
F 0.370 0.522 0.550
F 0.275 0.652 0.010
F 0.173 0.621 0.190
F 0.892 0.843 0.330
F 0.733 0.064 0.779
F 0.028 0.829 0.636
F 0.188 0.346 0.325
F 0.805 0.820 0.106
F 0.134 0.894 0.866
F 0.921 0.626 0.498
F 0.359 0.797 0.415
F 0.261 0.161 0.723
F 0.623 0.516 0.240
F 0.657 0.062 0.960
Mn has 6 F at 1.70–2.06 Å; Co has 6 F at 1.70–2.01 Å.
Volume 12.04 Å³/atom. Energy +2.9 meV/atom.

S23, with 34 atoms in the cell that was calculated:
P1; a 4.955, b 5.231, c 15.751, α 90.2, β 98.9, γ 90.1
Mn 0.408 0.689 0.749
Mn 0.805 0.129 0.521
Mn 0.540 0.692 0.986
Mn 0.659 0.641 0.218
Mn 0.296 0.628 0.519
Co 0.039 0.193 0.986
Co 0.171 0.140 0.223
Co 0.910 0.189 0.751
F 0.095 0.512 0.721
F 0.464 0.353 0.185
F 0.590 0.396 0.776
F 0.969 0.453 0.243
F 0.494 0.944 0.495
F 0.004 0.164 0.101
F 0.079 0.217 0.873
F 0.995 0.838 0.554
F 0.140 0.604 0.415
F 0.831 0.879 0.958
F 0.243 0.510 0.011
F 0.475 0.658 0.637
F 0.616 0.423 0.495
F 0.373 0.994 0.009
F 0.351 0.831 0.184
F 0.589 0.619 0.320
F 0.229 0.984 0.722
F 0.728 0.159 0.632
F 0.333 0.118 0.326
F 0.737 0.665 0.107
F 0.344 0.719 0.857
F 0.116 0.315 0.555
F 0.878 0.102 0.418
F 0.723 0.864 0.777
F 0.852 0.936 0.242
F 0.704 0.390 0.960
Mn has 6 F at 1.70–2.11 Å; Co has 6 F at 1.70–2.01 Å.
Volume 11.86 Å³/atom. Energy +3.1 meV/atom.

S24, with 34 atoms in the cell that was calculated:
P1; a 5.043, b 5.226, c 15.635, α 89.9, β 81.3, γ 90.0
Mn 0.776 0.638 0.519
Mn 0.173 0.196 0.750
Mn 0.423 0.633 0.217
Mn 0.930 0.132 0.219
Mn 0.548 0.694 0.985
Co 0.672 0.695 0.750
Co 0.049 0.193 0.985
Co 0.287 0.137 0.514
F 0.363 0.495 0.724
F 0.264 0.343 0.186
F 0.828 0.403 0.779
F 0.709 0.449 0.241
F 0.970 0.931 0.498
F 0.874 0.155 0.103
F 0.223 0.228 0.865
F 0.474 0.829 0.552
F 0.714 0.620 0.415
F 0.893 0.901 0.957
F 0.204 0.486 0.013
F 0.848 0.657 0.633
F 0.081 0.450 0.495
F 0.358 0.992 0.012
F 0.151 0.820 0.185
F 0.264 0.609 0.321
F 0.518 0.989 0.724
F 0.128 0.163 0.634
F 0.981 0.111 0.324
F 0.604 0.660 0.100
F 0.496 0.728 0.871
F 0.581 0.350 0.550
F 0.438 0.117 0.409
F 0.981 0.899 0.776
F 0.594 0.924 0.240
F 0.740 0.397 0.959
Mn has 6 F at 1.70–2.04 Å; Co has 6 F at 1.70–2.00 Å.
Volume 11.98 Å³/atom. Energy +3.5 meV/atom.

S25, with 34 atoms in the cell that was calculated:
P1; a 4.944, b 5.241, c 15.724, α 92.9, β 97.5, γ 90.1
Mn 0.793 0.312 0.482
Mn 0.542 0.354 0.011
Mn 0.168 0.834 0.250
Mn 0.916 0.875 0.781
Mn 0.286 0.812 0.484
Co 0.668 0.334 0.250
Co 0.422 0.375 0.776
Co 0.043 0.853 0.013
F 0.335 0.529 0.224
F 0.758 0.170 0.814
F 0.872 0.653 0.278
F 0.207 0.052 0.756
F 0.950 0.017 0.448
F 0.360 0.367 0.890
F 0.726 0.346 0.139
F 0.502 0.136 0.507
F 0.958 0.301 0.583
F 0.376 0.658 0.039
F 0.712 0.049 0.987
F 0.613 0.323 0.365
F 0.071 0.492 0.447
F 0.841 0.534 0.986
F 0.639 0.694 0.816
F 0.753 0.884 0.679
F 0.461 0.018 0.222
F 0.358 0.821 0.372
F 0.494 0.383 0.674
F 0.097 0.865 0.898
F 0.986 0.843 0.124
F 0.627 0.608 0.507
F 0.217 0.805 0.588
F 0.999 0.138 0.276
F 0.083 0.578 0.757
F 0.251 0.170 0.041
Mn has 6 F at 1.70–2.10 Å; Co has 6 F at 1.70–2.02 Å.
Volume 11.87 Å³/atom. Energy +3.5 meV/atom.

S55, with 34 atoms in the cell that was calculated:
P1; a 4.990, b 5.225, c 15.687, α 86.4, β 81.7, γ 89.9
Mn 0.336 0.541 0.239
Mn 0.722 0.085 0.464
Mn 0.944 0.012 0.007
Mn 0.448 0.511 0.007
Mn 0.561 0.482 0.775
Co 0.056 0.983 0.775
Co 0.189 0.887 0.549
Co 0.841 0.041 0.238
F 0.504 0.243 0.264
F 0.725 0.183 0.806
F 0.061 0.360 0.206
F 0.273 0.299 0.751
F 0.015 0.207 0.506
F 0.113 0.985 0.889
F 0.774 0.037 0.117
F 0.429 0.917 0.436
F 0.503 0.089 0.569
F 0.097 0.707 0.035
F 0.798 0.316 0.973
F 0.171 0.546 0.342
F 0.865 0.777 0.505
F 0.622 0.812 0.974
F 0.839 0.666 0.807
F 0.723 0.479 0.672
F 0.623 0.719 0.264
F 0.912 0.043 0.359
F 0.999 0.978 0.665
F 0.382 0.484 0.890
F 0.516 0.536 0.123
F 0.611 0.380 0.432
F 0.276 0.590 0.587
F 0.178 0.838 0.207
F 0.388 0.782 0.751
F 0.274 0.209 0.036
Mn has 6 F at 1.71–2.07 Å; Co has 6 F at 1.71–2.01 Å.
Volume 11.88 Å³/atom. Energy +10.0 meV/atom.
By those neighbours, the Mn polyhedra share corners with one another and form isolated groups and sheets; the Co polyhedra share corners with one another and form isolated groups. All the bonds between cations and anions together form a three-dimensional network.

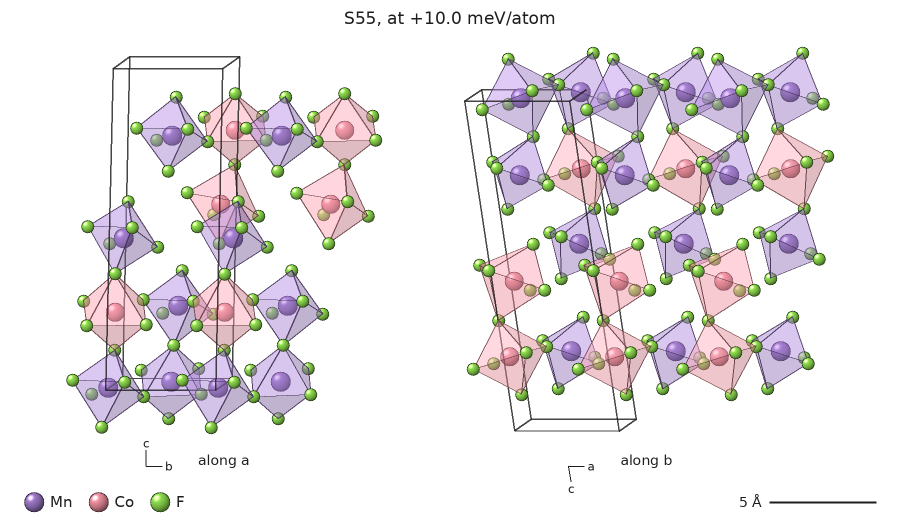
S55, at +10.0 meV/atom, seen along a (left) and along b (right), with its conventional cell outlined. Polyhedra are drawn round Mn and Co.

S64, with 34 atoms in the cell that was calculated:
P1; a 4.979, b 5.285, c 15.777, α 90.6, β 98.3, γ 90.1
Mn 0.662 0.462 0.247
Mn 0.278 0.934 0.474
Mn 0.057 0.954 0.013
Mn 0.552 0.454 0.014
Mn 0.440 0.491 0.782
Co 0.945 0.990 0.782
Co 0.811 0.120 0.558
Co 0.157 0.961 0.246
F 0.375 0.648 0.269
F 0.272 0.780 0.812
F 0.827 0.747 0.217
F 0.726 0.681 0.758
F 0.983 0.808 0.516
F 0.890 0.971 0.896
F 0.218 0.937 0.125
F 0.573 0.105 0.446
F 0.494 0.920 0.579
F 0.866 0.284 0.038
F 0.238 0.622 0.984
F 0.819 0.488 0.350
F 0.133 0.234 0.512
F 0.346 0.128 0.984
F 0.164 0.299 0.813
F 0.278 0.507 0.680
F 0.488 0.175 0.270
F 0.093 0.984 0.368
F 0.002 0.012 0.673
F 0.617 0.471 0.896
F 0.490 0.435 0.130
F 0.392 0.645 0.445
F 0.727 0.409 0.596
F 0.936 0.271 0.217
F 0.616 0.199 0.759
F 0.760 0.781 0.037
Mn has 6 F at 1.71–2.05 Å; Co has 6 F at 1.71–2.01 Å.
Volume 12.08 Å³/atom. Energy +12.7 meV/atom.
By those neighbours, the Mn polyhedra share corners with one another and form isolated groups and sheets; the Co polyhedra share corners with one another and form isolated groups. All the bonds between cations and anions together form a three-dimensional network.

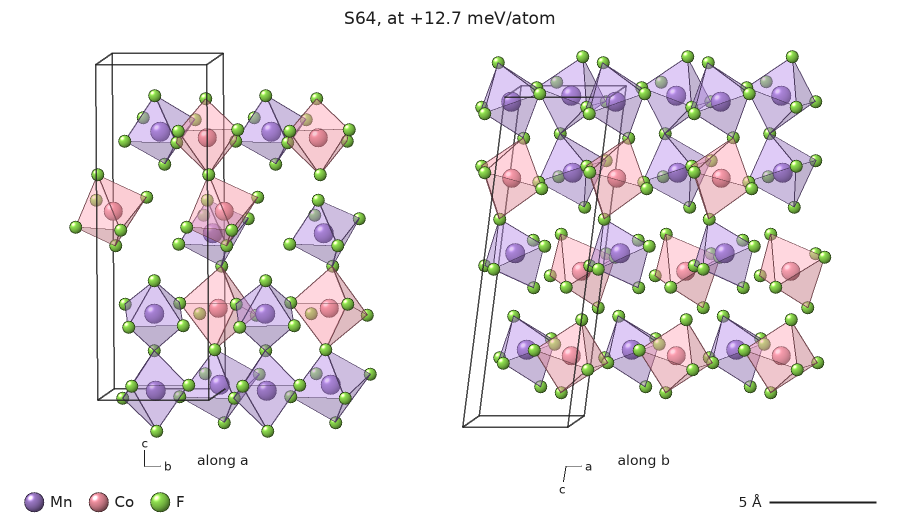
S64, at +12.7 meV/atom, seen along a (left) and along b (right), with its conventional cell outlined. Polyhedra are drawn round Mn and Co.

S67, with 34 atoms in the cell that was calculated:
P1; a 4.984, b 5.196, c 15.996, α 89.2, β 81.3, γ 89.9
Mn 0.308 0.477 0.247
Mn 0.677 0.882 0.466
Mn 0.126 0.045 0.554
Mn 0.419 0.485 0.014
Mn 0.525 0.441 0.782
Co 0.020 0.940 0.784
Co 0.913 0.985 0.014
Co 0.812 0.978 0.245
F 0.595 0.291 0.272
F 0.687 0.145 0.813
F 0.147 0.186 0.217
F 0.236 0.253 0.759
F 0.240 0.332 0.587
F 0.066 0.961 0.897
F 0.762 0.009 0.124
F 0.394 0.054 0.437
F 0.823 0.183 0.509
F 0.099 0.670 0.036
F 0.738 0.300 0.985
F 0.140 0.450 0.349
F 0.969 0.745 0.512
F 0.610 0.787 0.987
F 0.805 0.628 0.813
F 0.689 0.419 0.680
F 0.476 0.772 0.271
F 0.879 0.946 0.365
F 0.968 0.927 0.675
F 0.348 0.464 0.891
F 0.484 0.507 0.135
F 0.573 0.591 0.435
F 0.457 0.856 0.570
F 0.031 0.667 0.215
F 0.355 0.739 0.758
F 0.228 0.179 0.035
Mn has 4 or 6 F at 1.70–2.05 Å (uncounted ones from 2.06); Co has 6 F at 1.80–2.01 Å.
Volume 12.04 Å³/atom. Energy +12.9 meV/atom.
By those neighbours, the Mn polyhedra share corners and edges with one another and form isolated groups and chains; the Co polyhedra share corners with one another and form isolated groups. All the bonds between cations and anions together form sheets.

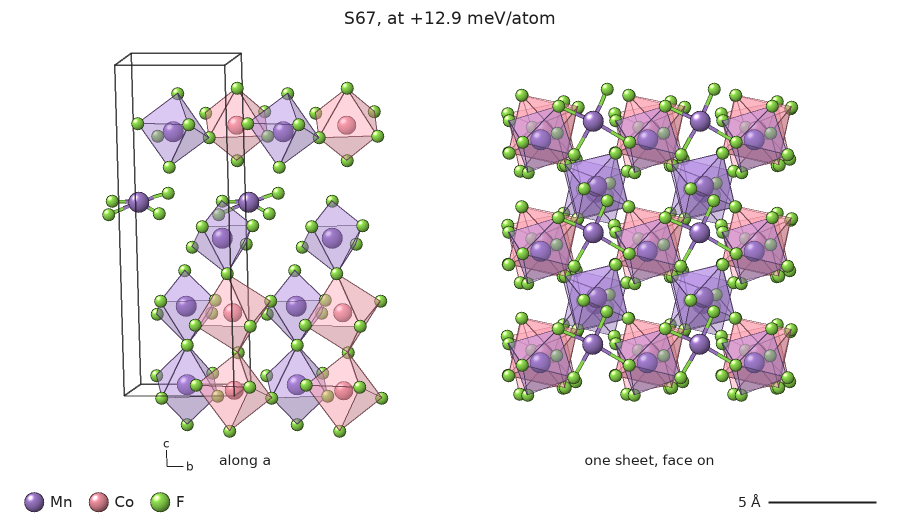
S67, at +12.9 meV/atom, seen along a (left) and as one sheet, face on (right), with its conventional cell outlined. Polyhedra are drawn round Mn and Co where four to nine neighbours enclose it.

The lowest state's formation energy from the elements is -2.330 eV per atom. It lies at +6.5 meV/atom against the lowest mixture of the competing phases that were tried. At 0 K in this potential, Mn5Co3F26 is unstable against decomposition into MnF4 and MnCoF6. In this potential, at 100, 200, 300 and 450 K Mn5Co3F26 is within 5 meV/atom of MnCoF6 and MnF4, which is taken as too close to call; at 600 K it is within 5 meV/atom of CoF3, MnF3 and MnF4, which is taken as too close to call; at 750 and 900 K it is within 5 meV/atom of CoF3, MnF3 and F2 gas, which is taken as too close to call.
